# The search for the structures of LiSn2Pd2Cl9

The nominal charges in LiSn2Pd2Cl9 are Li +1, Sn +2, Pd +2 and Cl -1. A search relaxed 34074 starts, in cells of up to 56 atoms, and found 3269 distinct states, numbered from the lowest. These energies come from a learned interatomic potential, not from DFT, and are for static structures at zero pressure. They are in meV per atom above the lowest state. A structure is given by its space group, its conventional cell in Å and degrees, and one atom of each site, with its Wyckoff position and fractional coordinates. Wave vectors and meshes refer to the primitive cell that was calculated, which isn't always the one printed. An atom's neighbours are those within 1.2 times the distance of its nearest, with each distance scaled by the two atoms' covalent radii, and any within the sum of those radii.

## The course of the search

Of the states, 7 lie within 5 meV/atom of the lowest, 37 within 10, 286 within 25, 1554 within 50 and 3245 within 100. After the first search, 3 more lineages each began from starts of their own, and then all were merged. Before the merger the first search ended at 0.0 meV/atom, and the others at +17.4, +17.4 and +17.4. No start reached the lowest state directly: it came from changing or reordering another, so a lower state may well exist. Within 50 meV/atom of it, starts reached 1554 states, 1175 of them only once and 61 twice. By the Chao1 estimate about 11125 more in that range were missed.

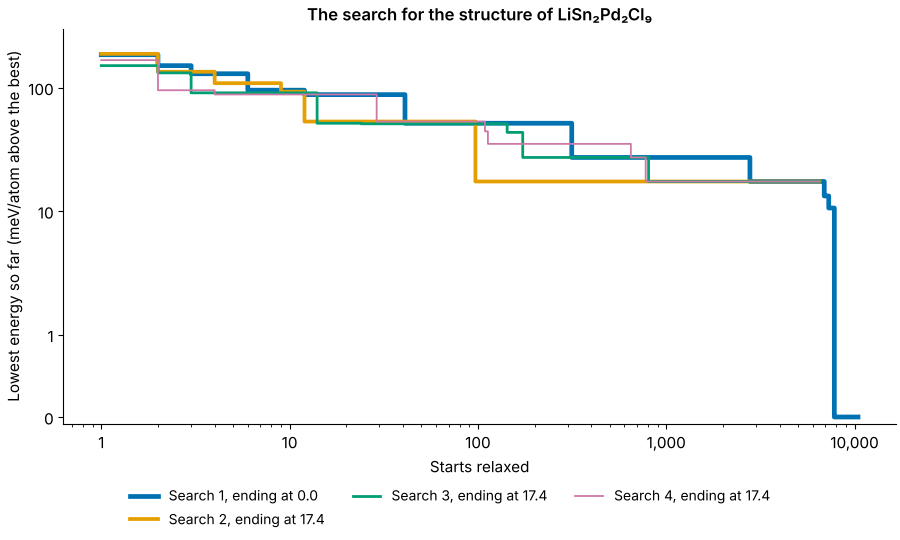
The lowest energy against the number of starts in 4 independent searches, which ended at 0.0, 17.4, 17.4 and 17.4 meV/atom above the lowest state. They were then merged, and 3,960 more starts, not shown, found nothing lower. The energy axis is linear up to 1 meV/atom and logarithmic above.

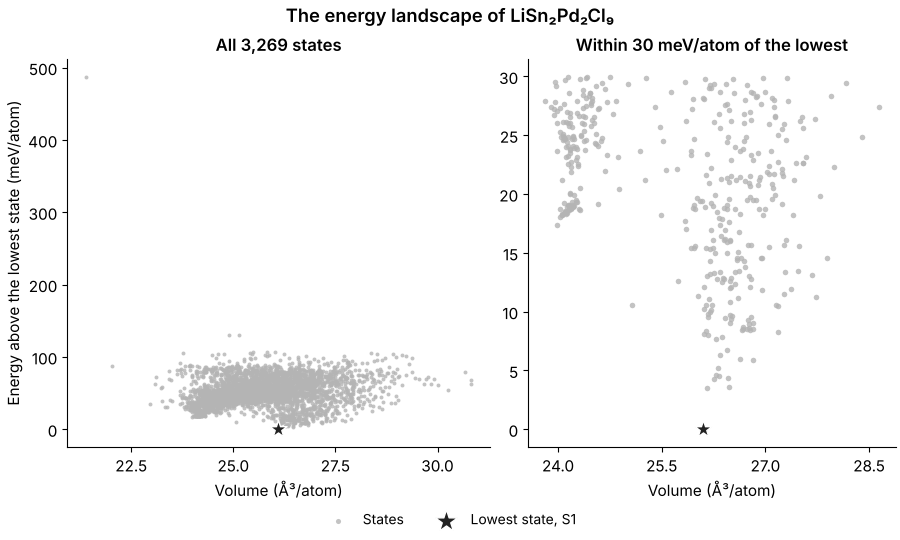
The energy and volume of the 3,269 states that the search relaxed fully, of which 406 lie within 30 meV/atom of the lowest. The lowest, S1, has space group P1 and 26.10 Å³/atom. Only the lower starts were followed to the end, so high states are under-counted.

## The low-lying structures

S1, with 14 atoms in the cell that was calculated:
P1; a 6.265, b 6.611, c 9.758, α 79.5, β 71.3, γ 73.7
Li 0.242 0.304 0.754
Sn 0.079 0.819 0.896
Sn 0.572 0.242 0.349
Pd 0.857 0.818 0.158
Pd 0.901 0.316 0.140
Cl 0.895 0.183 0.824
Cl 0.604 0.324 0.565
Cl 0.577 0.874 0.409
Cl 0.040 0.688 0.700
Cl 0.650 0.632 0.094
Cl 0.181 0.393 0.378
Cl 0.259 0.404 0.971
Cl 0.109 0.981 0.200
Cl 0.446 0.889 0.804
Li has 5 Cl at 2.37–2.70 Å; Sn has 3 or 4 Cl at 2.32–2.72 Å; Pd has 3 Cl at 2.30–2.53 Å; Sn–Pd contacts of 2.48–2.49 Å.
Volume 26.10 Å³/atom. Energy 0.0 meV/atom.
By those neighbours, no two Li share an anion; no two Sn share an anion; the Pd polyhedra share corners with one another and form chains. All the bonds between cations and anions together form sheets.

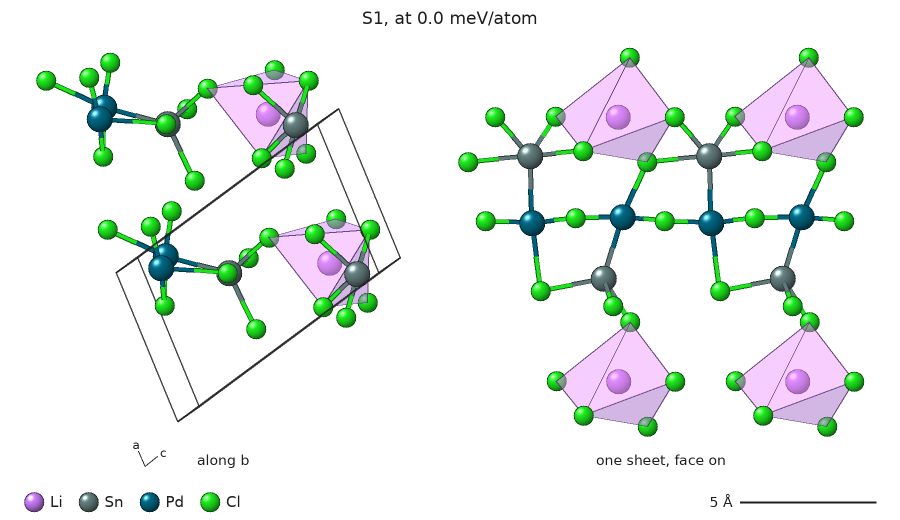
S1, at 0.0 meV/atom, seen along b (left) and as one sheet, face on (right), with its conventional cell outlined. Polyhedra are drawn round Li.

S2, with 56 atoms in the cell that was calculated:
P1; a 9.730, b 12.476, c 13.302, α 74.0, β 80.2, γ 71.4
Li 0.797 0.222 0.102
Li 0.761 0.098 0.657
Li 0.751 0.592 0.158
Li 0.758 0.604 0.648
Sn 0.890 0.012 0.420
Sn 0.351 0.258 0.134
Sn 0.892 0.017 0.921
Sn 0.349 0.762 0.627
Sn 0.897 0.514 0.414
Sn 0.350 0.769 0.126
Sn 0.906 0.521 0.905
Sn 0.353 0.262 0.627
Pd 0.154 0.904 0.416
Pd 0.138 0.931 0.164
Pd 0.156 0.911 0.917
Pd 0.141 0.926 0.666
Pd 0.159 0.403 0.415
Pd 0.141 0.424 0.166
Pd 0.165 0.404 0.916
Pd 0.145 0.428 0.662
Cl 0.809 0.698 0.955
Cl 0.695 0.994 0.356
Cl 0.411 0.263 0.445
Cl 0.975 0.109 0.214
Cl 0.095 0.299 0.322
Cl 0.381 0.062 0.209
Cl 0.830 0.417 0.088
Cl 0.197 0.029 0.499
Cl 0.805 0.196 0.456
Cl 0.829 0.920 0.603
Cl 0.567 0.781 0.664
Cl 0.411 0.774 0.943
Cl 0.701 0.996 0.848
Cl 0.097 0.803 0.824
Cl 0.380 0.067 0.703
Cl 0.976 0.105 0.709
Cl 0.204 0.529 0.002
Cl 0.558 0.282 0.183
Cl 0.803 0.216 0.926
Cl 0.701 0.492 0.347
Cl 0.406 0.762 0.445
Cl 0.969 0.603 0.208
Cl 0.094 0.802 0.318
Cl 0.379 0.572 0.198
Cl 0.815 0.947 0.099
Cl 0.201 0.531 0.495
Cl 0.804 0.699 0.447
Cl 0.826 0.426 0.595
Cl 0.568 0.278 0.671
Cl 0.413 0.262 0.951
Cl 0.705 0.505 0.843
Cl 0.105 0.302 0.819
Cl 0.382 0.565 0.704
Cl 0.976 0.610 0.706
Cl 0.193 0.039 0.000
Cl 0.570 0.779 0.169
Li has 4 or 5 Cl at 2.32–2.72 Å; Sn has 3 or 4 Cl at 2.30–2.71 Å (uncounted ones from 2.78); Pd has 3 Cl at 2.30–2.54 Å; Sn–Pd contacts of 2.47–2.49 Å.
Volume 26.16 Å³/atom. Energy +3.6 meV/atom.
By those neighbours, the Li polyhedra share corners with one another and form isolated groups; no two Sn share an anion; the Pd polyhedra share corners with one another and form chains. All the bonds between cations and anions together form a three-dimensional network.

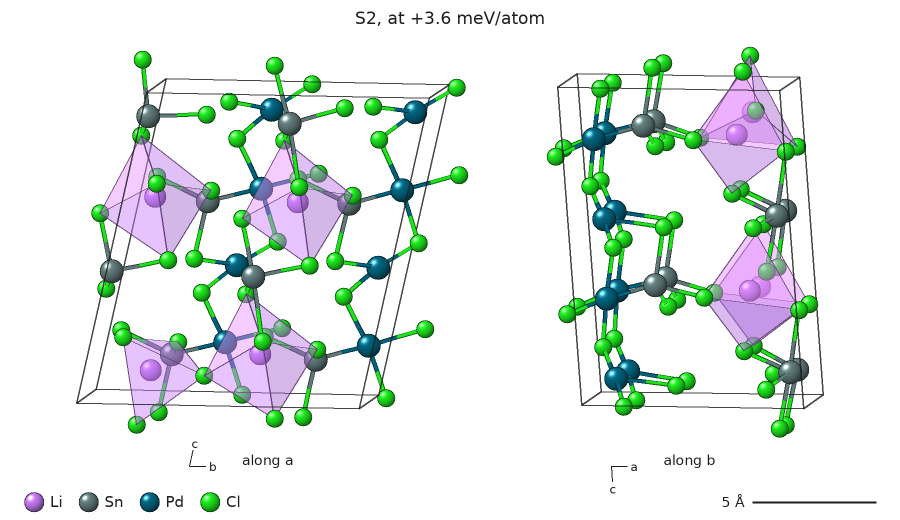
S2, at +3.6 meV/atom, seen along a (left) and along b (right), with its conventional cell outlined. Polyhedra are drawn round Li.

S3, with 28 atoms in the cell that was calculated:
P1; a 6.395, b 6.519, c 18.437, α 86.2, β 89.0, γ 75.1
Li 0.652 0.299 0.366
Li 0.269 0.194 0.891
Sn 0.569 0.817 0.442
Sn 0.859 0.222 0.181
Sn 0.795 0.926 0.945
Sn 0.277 0.265 0.669
Pd 0.936 0.866 0.072
Pd 0.936 0.373 0.059
Pd 0.471 0.830 0.572
Pd 0.504 0.329 0.564
Cl 0.349 0.177 0.411
Cl 0.956 0.365 0.284
Cl 0.045 0.854 0.203
Cl 0.431 0.678 0.344
Cl 0.680 0.674 0.091
Cl 0.508 0.219 0.216
Cl 0.774 0.411 0.476
Cl 0.185 0.056 0.037
Cl 0.880 0.896 0.392
Cl 0.563 0.279 0.959
Cl 0.397 0.355 0.779
Cl 0.308 0.894 0.697
Cl 0.518 0.821 0.890
Cl 0.236 0.638 0.539
Cl 0.909 0.415 0.679
Cl 0.020 0.518 0.940
Cl 0.737 0.001 0.594
Cl 0.987 0.027 0.845
Li has 5 or 6 Cl at 2.40–2.86 Å; Sn has 3 or 4 Cl at 2.31–2.69 Å; Pd has 3 Cl at 2.30–2.52 Å; Sn–Pd contacts of 2.48–2.49 Å.
Volume 26.47 Å³/atom. Energy +3.6 meV/atom.
By those neighbours, no two Li share an anion; no two Sn share an anion; the Pd polyhedra share corners with one another and form chains. All the bonds between cations and anions together form a three-dimensional network.

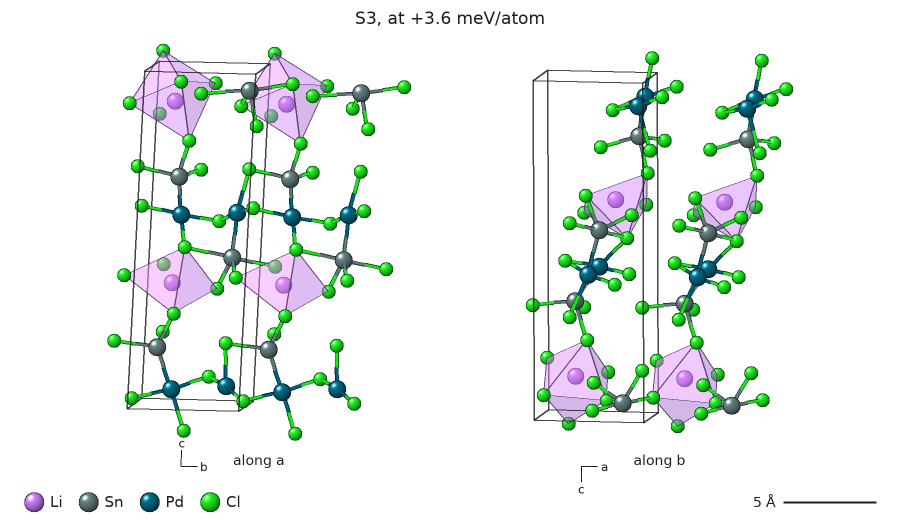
S3, at +3.6 meV/atom, seen along a (left) and along b (right), with its conventional cell outlined. Polyhedra are drawn round Li.

S4, with 42 atoms in the cell that was calculated:
P1; a 6.329, b 6.629, c 27.746, α 83.6, β 83.6, γ 73.0
Li 0.500 0.254 0.250
Li 0.841 0.278 0.585
Li 0.110 0.333 0.912
Sn 0.400 0.761 0.300
Sn 0.904 0.408 0.117
Sn 0.726 0.797 0.632
Sn 0.042 0.198 0.450
Sn 0.011 0.820 0.963
Sn 0.373 0.232 0.784
Pd 0.837 0.820 0.048
Pd 0.842 0.316 0.037
Pd 0.264 0.767 0.387
Pd 0.301 0.264 0.381
Pd 0.594 0.803 0.720
Pd 0.631 0.300 0.714
Cl 0.190 0.124 0.275
Cl 0.711 0.757 0.138
Cl 0.809 0.201 0.186
Cl 0.295 0.629 0.234
Cl 0.603 0.650 0.024
Cl 0.268 0.382 0.130
Cl 0.599 0.345 0.324
Cl 0.091 0.996 0.061
Cl 0.735 0.821 0.269
Cl 0.520 0.161 0.608
Cl 0.141 0.289 0.523
Cl 0.070 0.831 0.471
Cl 0.622 0.662 0.567
Cl 0.038 0.582 0.366
Cl 0.662 0.348 0.460
Cl 0.929 0.382 0.658
Cl 0.528 0.930 0.401
Cl 0.062 0.859 0.602
Cl 0.792 0.225 0.955
Cl 0.455 0.337 0.856
Cl 0.409 0.864 0.804
Cl 0.879 0.740 0.894
Cl 0.366 0.618 0.700
Cl 0.990 0.371 0.795
Cl 0.241 0.454 0.977
Cl 0.858 0.965 0.733
Cl 0.311 0.942 0.929
Li has 5 Cl at 2.35–2.84 Å; Sn has 3 or 4 Cl at 2.32–2.73 Å; Pd has 3 Cl at 2.30–2.55 Å; Sn–Pd contacts of 2.48–2.49 Å.
Volume 26.26 Å³/atom. Energy +4.2 meV/atom.
By those neighbours, no two Li share an anion; no two Sn share an anion; the Pd polyhedra share corners with one another and form chains. All the bonds between cations and anions together form sheets.

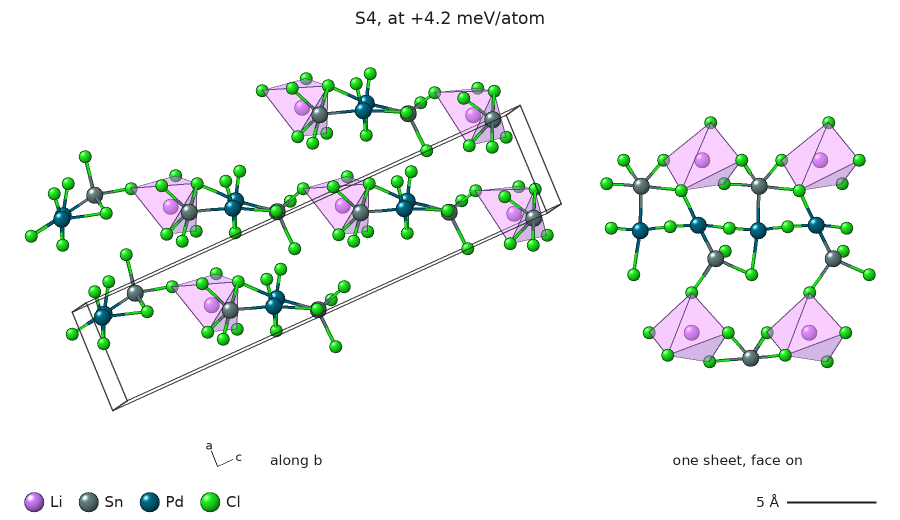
S4, at +4.2 meV/atom, seen along b (left) and as one sheet, face on (right), with its conventional cell outlined. Polyhedra are drawn round Li.

S5, with 42 atoms in the cell that was calculated:
P1; a 6.231, b 6.578, c 28.241, α 93.3, β 95.7, γ 104.5
Li 0.239 0.393 0.748
Li 0.641 0.263 0.420
Li 0.960 0.274 0.086
Sn 0.243 0.903 0.698
Sn 0.254 0.222 0.889
Sn 0.685 0.777 0.367
Sn 0.174 0.254 0.535
Sn 0.035 0.790 0.039
Sn 0.892 0.210 0.219
Pd 0.097 0.796 0.953
Pd 0.061 0.293 0.959
Pd 0.275 0.905 0.611
Pd 0.295 0.417 0.618
Pd 0.733 0.782 0.281
Pd 0.703 0.282 0.289
Cl 0.498 0.131 0.756
Cl 0.054 0.283 0.819
Cl 0.235 0.858 0.872
Cl 0.023 0.669 0.744
Cl 0.342 0.600 0.975
Cl 0.617 0.392 0.879
Cl 0.470 0.609 0.696
Cl 0.817 0.967 0.938
Cl 0.987 0.130 0.694
Cl 0.929 0.131 0.386
Cl 0.351 0.430 0.475
Cl 0.249 0.918 0.521
Cl 0.860 0.641 0.431
Cl 0.550 0.218 0.623
Cl 0.795 0.173 0.507
Cl 0.463 0.374 0.347
Cl 0.013 0.587 0.607
Cl 0.392 0.874 0.401
Cl 0.264 0.147 0.063
Cl 0.720 0.301 0.148
Cl 0.855 0.845 0.199
Cl 0.198 0.650 0.103
Cl 0.985 0.590 0.303
Cl 0.262 0.359 0.209
Cl 0.809 0.384 0.014
Cl 0.455 0.956 0.269
Cl 0.726 0.869 0.068
Li has 5 or 6 Cl at 2.37–2.87 Å; Sn has 3 or 4 Cl at 2.31–2.70 Å; Pd has 3 Cl at 2.30–2.54 Å; Sn–Pd contacts of 2.48–2.49 Å.
Volume 26.46 Å³/atom. Energy +4.4 meV/atom.
By those neighbours, no two Li share an anion; no two Sn share an anion; the Pd polyhedra share corners with one another and form chains. All the bonds between cations and anions together form a three-dimensional network.

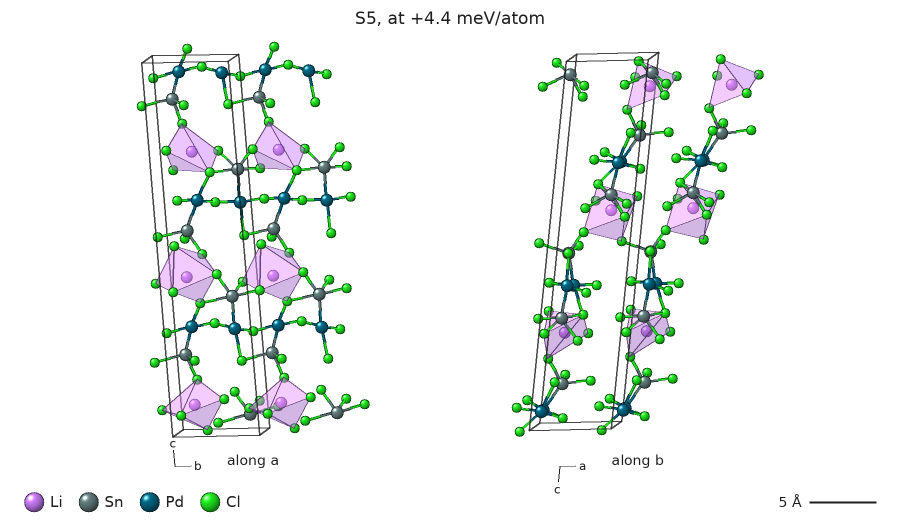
S5, at +4.4 meV/atom, seen along a (left) and along b (right), with its conventional cell outlined. Polyhedra are drawn round Li.

S6, with 42 atoms in the cell that was calculated:
P1; a 6.323, b 6.600, c 27.928, α 92.5, β 96.2, γ 106.8
Li 0.211 0.227 0.747
Li 0.560 0.272 0.414
Li 0.974 0.331 0.089
Sn 0.278 0.752 0.698
Sn 0.216 0.411 0.882
Sn 0.632 0.794 0.367
Sn 0.490 0.193 0.548
Sn 0.035 0.821 0.038
Sn 0.843 0.233 0.216
Pd 0.143 0.821 0.955
Pd 0.157 0.318 0.965
Pd 0.328 0.761 0.611
Pd 0.296 0.258 0.617
Pd 0.683 0.802 0.280
Pd 0.651 0.298 0.286
Cl 0.513 0.113 0.723
Cl 0.218 0.766 0.868
Cl 0.984 0.228 0.813
Cl 0.448 0.612 0.762
Cl 0.401 0.654 0.982
Cl 0.562 0.393 0.865
Cl 0.051 0.336 0.674
Cl 0.888 0.004 0.937
Cl 0.975 0.816 0.730
Cl 0.862 0.158 0.391
Cl 0.321 0.284 0.477
Cl 0.443 0.826 0.528
Cl 0.798 0.656 0.432
Cl 0.575 0.575 0.633
Cl 0.861 0.344 0.539
Cl 0.405 0.379 0.342
Cl 0.050 0.924 0.597
Cl 0.326 0.857 0.398
Cl 0.255 0.226 0.050
Cl 0.690 0.335 0.145
Cl 0.791 0.864 0.197
Cl 0.224 0.735 0.107
Cl 0.931 0.615 0.301
Cl 0.216 0.374 0.206
Cl 0.800 0.448 0.022
Cl 0.405 0.964 0.266
Cl 0.761 0.935 0.072
Li has 5 Cl at 2.35–2.71 Å; Sn has 3 or 4 Cl at 2.32–2.72 Å; Pd has 3 Cl at 2.30–2.54 Å; Sn–Pd contacts of 2.47–2.49 Å.
Volume 26.33 Å³/atom. Energy +4.5 meV/atom.
By those neighbours, no two Li share an anion; no two Sn share an anion; the Pd polyhedra share corners with one another and form chains. All the bonds between cations and anions together form sheets.

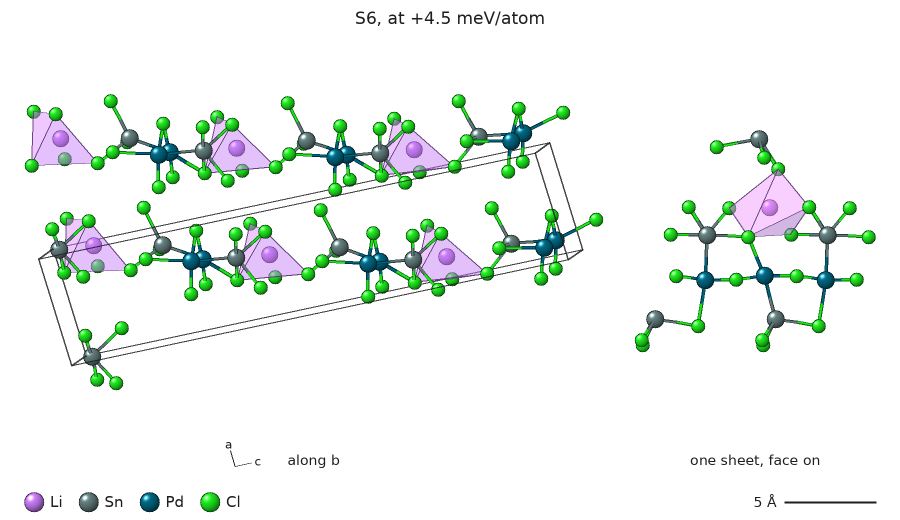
S6, at +4.5 meV/atom, seen along b (left) and as one sheet, face on (right), with its conventional cell outlined. Polyhedra are drawn round Li.

S7, with 28 atoms in the cell that was calculated:
P1; a 6.242, b 6.652, c 18.446, α 93.9, β 90.4, γ 105.5
Li 0.372 0.324 0.619
Li 0.579 0.194 0.101
Sn 0.461 0.842 0.549
Sn 0.242 0.242 0.821
Sn 0.981 0.813 0.050
Sn 0.743 0.283 0.323
Pd 0.057 0.816 0.918
Pd 0.024 0.312 0.927
Pd 0.553 0.853 0.418
Pd 0.517 0.350 0.427
Cl 0.681 0.198 0.584
Cl 0.102 0.338 0.714
Cl 0.201 0.878 0.791
Cl 0.599 0.701 0.646
Cl 0.297 0.623 0.947
Cl 0.618 0.386 0.805
Cl 0.245 0.436 0.512
Cl 0.783 0.985 0.900
Cl 0.140 0.913 0.594
Cl 0.195 0.175 0.080
Cl 0.599 0.383 0.216
Cl 0.709 0.922 0.292
Cl 0.754 0.405 0.010
Cl 0.791 0.660 0.449
Cl 0.119 0.434 0.311
Cl 0.120 0.684 0.148
Cl 0.281 0.022 0.398
Cl 0.643 0.857 0.096
Li has 4 or 5 Cl at 2.33–2.74 Å; Sn has 3 or 4 Cl at 2.30–2.75 Å; Pd has 3 Cl at 2.30–2.55 Å; Sn–Pd contacts of 2.48–2.49 Å.
Volume 26.29 Å³/atom. Energy +4.6 meV/atom.
By those neighbours, no two Li share an anion; no two Sn share an anion; the Pd polyhedra share corners with one another and form chains. All the bonds between cations and anions together form a three-dimensional network.

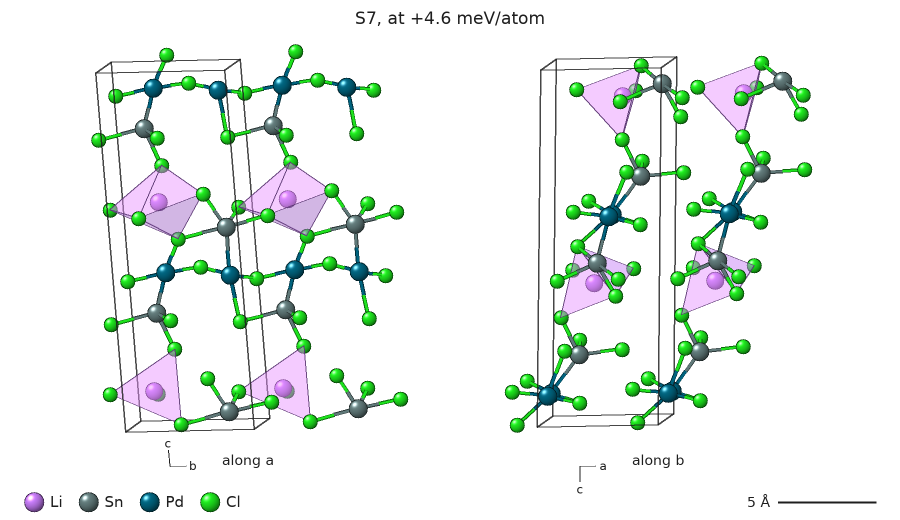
S7, at +4.6 meV/atom, seen along a (left) and along b (right), with its conventional cell outlined. Polyhedra are drawn round Li.

S8, with 28 atoms in the cell that was calculated:
P1; a 6.241, b 9.714, c 13.106, α 90.5, β 101.4, γ 108.4
Li 0.575 0.207 0.096
Li 0.850 0.243 0.643
Sn 0.434 0.116 0.412
Sn 0.660 0.654 0.129
Sn 0.942 0.102 0.905
Sn 0.149 0.653 0.622
Pd 0.218 0.852 0.410
Pd 0.019 0.867 0.161
Pd 0.733 0.840 0.913
Pd 0.515 0.860 0.659
Cl 0.347 0.198 0.926
Cl 0.328 0.310 0.348
Cl 0.969 0.599 0.441
Cl 0.418 0.036 0.206
Cl 0.917 0.913 0.314
Cl 0.342 0.628 0.201
Cl 0.936 0.176 0.082
Cl 0.554 0.810 0.493
Cl 0.838 0.202 0.446
Cl 0.439 0.174 0.595
Cl 0.223 0.435 0.662
Cl 0.492 0.588 0.947
Cl 0.839 0.300 0.837
Cl 0.424 0.896 0.817
Cl 0.834 0.624 0.698
Cl 0.917 0.027 0.702
Cl 0.073 0.807 0.999
Cl 0.751 0.444 0.182
Li has 4 or 5 Cl at 2.32–2.61 Å; Sn has 3 or 4 Cl at 2.30–2.70 Å (uncounted ones from 2.78); Pd has 3 Cl at 2.30–2.54 Å; Sn–Pd contacts of 2.48–2.49 Å.
Volume 26.31 Å³/atom. Energy +5.2 meV/atom.
By those neighbours, no two Li share an anion; no two Sn share an anion; the Pd polyhedra share corners with one another and form chains. All the bonds between cations and anions together form a three-dimensional network.

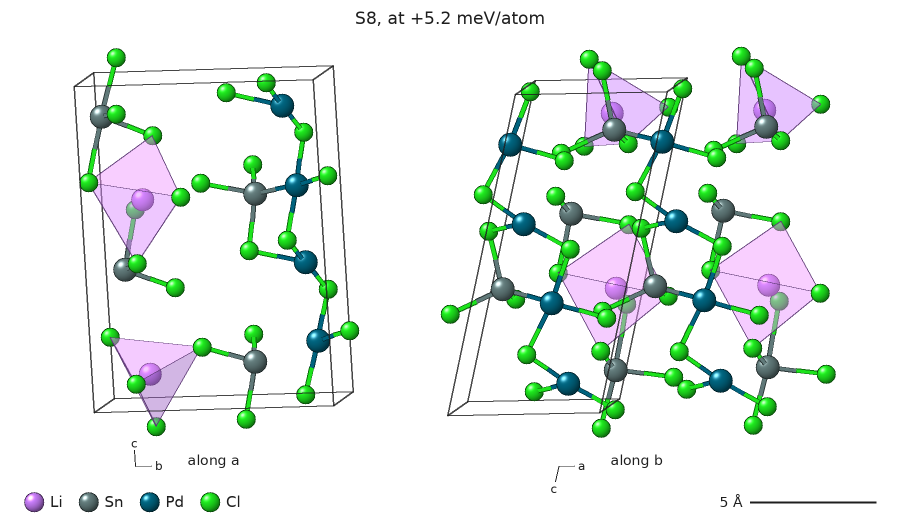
S8, at +5.2 meV/atom, seen along a (left) and along b (right), with its conventional cell outlined. Polyhedra are drawn round Li.

S9, with 28 atoms in the cell that was calculated:
P1; a 6.681, b 9.646, c 12.697, α 71.1, β 76.5, γ 82.3
Li 0.257 0.725 0.117
Li 0.264 0.766 0.638
Sn 0.778 0.885 0.041
Sn 0.375 0.367 0.293
Sn 0.762 0.907 0.552
Sn 0.194 0.351 0.808
Pd 0.772 0.143 0.396
Pd 0.267 0.116 0.402
Pd 0.782 0.155 0.947
Pd 0.284 0.133 0.963
Cl 0.161 0.863 0.458
Cl 0.278 0.589 0.332
Cl 0.286 0.441 0.113
Cl 0.637 0.700 0.004
Cl 0.583 0.041 0.312
Cl 0.739 0.389 0.249
Cl 0.378 0.946 0.129
Cl 0.969 0.174 0.073
Cl 0.858 0.767 0.219
Cl 0.127 0.830 0.945
Cl 0.314 0.569 0.809
Cl 0.833 0.420 0.828
Cl 0.674 0.690 0.537
Cl 0.587 0.110 0.836
Cl 0.284 0.377 0.616
Cl 0.416 0.962 0.654
Cl 0.969 0.216 0.492
Cl 0.896 0.834 0.719
Li has 4 or 6 Cl at 2.34–2.73 Å; Sn has 3 or 4 Cl at 2.32–2.71 Å; Pd has 3 Cl at 2.30–2.53 Å; Sn–Pd contacts of 2.48–2.49 Å.
Volume 26.82 Å³/atom. Energy +5.9 meV/atom.
By those neighbours, no two Li share an anion; no two Sn share an anion; the Pd polyhedra share corners with one another and form chains. All the bonds between cations and anions together form sheets.

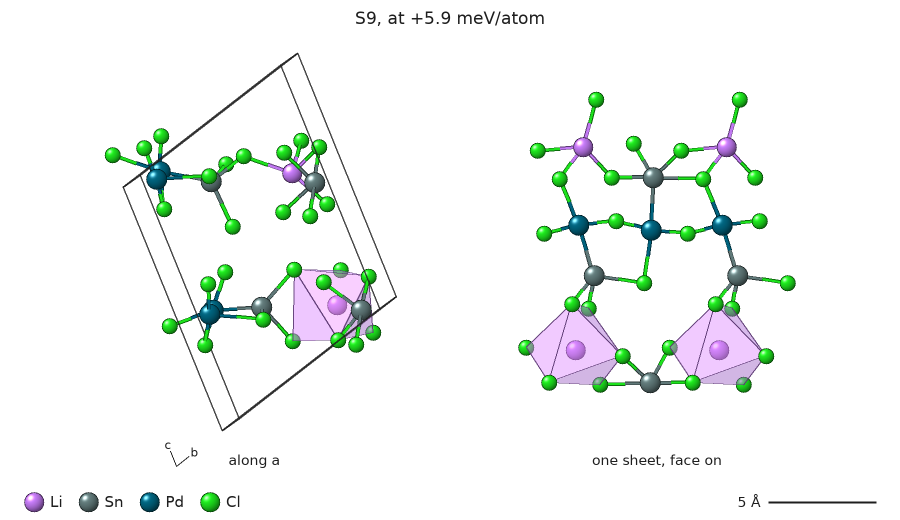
S9, at +5.9 meV/atom, seen along a (left) and as one sheet, face on (right), with its conventional cell outlined. Polyhedra are drawn round Li where four to nine neighbours enclose it.

S10, with 28 atoms in the cell that was calculated:
P1; a 6.660, b 9.703, c 12.606, α 71.5, β 75.2, γ 82.2
Li 0.255 0.727 0.119
Li 0.268 0.754 0.633
Sn 0.779 0.879 0.039
Sn 0.380 0.356 0.290
Sn 0.765 0.897 0.551
Sn 0.213 0.336 0.795
Pd 0.775 0.136 0.400
Pd 0.270 0.109 0.404
Pd 0.791 0.144 0.937
Pd 0.290 0.125 0.955
Cl 0.167 0.857 0.453
Cl 0.261 0.580 0.325
Cl 0.322 0.411 0.106
Cl 0.633 0.692 0.009
Cl 0.591 0.041 0.309
Cl 0.744 0.384 0.259
Cl 0.373 0.947 0.127
Cl 0.969 0.176 0.062
Cl 0.850 0.767 0.220
Cl 0.131 0.814 0.945
Cl 0.317 0.555 0.802
Cl 0.851 0.400 0.805
Cl 0.678 0.685 0.528
Cl 0.598 0.090 0.830
Cl 0.336 0.359 0.601
Cl 0.412 0.947 0.655
Cl 0.967 0.204 0.501
Cl 0.892 0.814 0.719
Li has 4 or 5 Cl at 2.34–2.71 Å; Sn has 3 or 4 Cl at 2.32–2.72 Å; Pd has 3 Cl at 2.29–2.53 Å; Sn–Pd contacts of 2.47–2.49 Å.
Volume 26.63 Å³/atom. Energy +6.0 meV/atom.
By those neighbours, no two Li share an anion; no two Sn share an anion; the Pd polyhedra share corners with one another and form chains. All the bonds between cations and anions together form sheets.

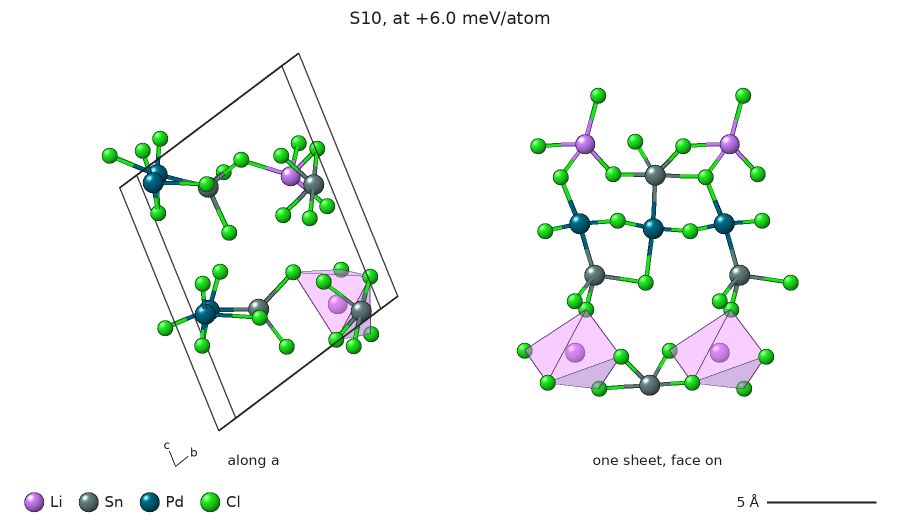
S10, at +6.0 meV/atom, seen along a (left) and as one sheet, face on (right), with its conventional cell outlined. Polyhedra are drawn round Li where four to nine neighbours enclose it.

S11, with 28 atoms in the cell that was calculated:
P1; a 6.365, b 6.636, c 18.342, α 94.0, β 90.4, γ 107.3
Li 0.372 0.246 0.624
Li 0.922 0.304 0.129
Sn 0.447 0.755 0.549
Sn 0.030 0.388 0.822
Sn 0.997 0.793 0.053
Sn 0.725 0.196 0.322
Pd 0.129 0.798 0.926
Pd 0.129 0.293 0.943
Pd 0.535 0.763 0.418
Pd 0.503 0.260 0.427
Cl 0.667 0.118 0.586
Cl 0.213 0.739 0.792
Cl 0.093 0.185 0.719
Cl 0.586 0.621 0.648
Cl 0.375 0.627 0.962
Cl 0.661 0.360 0.802
Cl 0.237 0.337 0.513
Cl 0.871 0.972 0.907
Cl 0.126 0.808 0.595
Cl 0.219 0.199 0.066
Cl 0.608 0.304 0.213
Cl 0.678 0.829 0.291
Cl 0.162 0.711 0.157
Cl 0.773 0.579 0.448
Cl 0.102 0.335 0.306
Cl 0.760 0.426 0.032
Cl 0.266 0.925 0.398
Cl 0.715 0.913 0.104
Li has 4 or 5 Cl at 2.36–2.69 Å; Sn has 3 or 4 Cl at 2.32–2.73 Å; Pd has 3 Cl at 2.30–2.54 Å; Sn–Pd contacts of 2.48–2.49 Å.
Volume 26.34 Å³/atom. Energy +6.3 meV/atom.
By those neighbours, no two Li share an anion; no two Sn share an anion; the Pd polyhedra share corners with one another and form chains. All the bonds between cations and anions together form sheets.

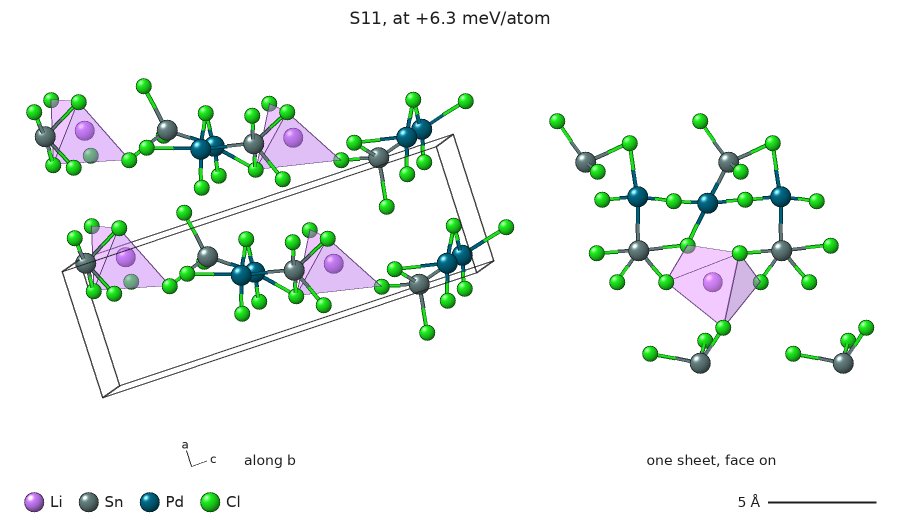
S11, at +6.3 meV/atom, seen along b (left) and as one sheet, face on (right), with its conventional cell outlined. Polyhedra are drawn round Li.

S12, with 28 atoms in the cell that was calculated:
P1; a 6.356, b 6.593, c 18.530, α 86.2, β 89.6, γ 72.9
Li 0.674 0.219 0.382
Li 0.095 0.301 0.870
Sn 0.582 0.746 0.454
Sn 0.741 0.395 0.179
Sn 0.006 0.795 0.946
Sn 0.296 0.193 0.679
Pd 0.854 0.800 0.070
Pd 0.845 0.297 0.055
Pd 0.489 0.759 0.584
Pd 0.523 0.255 0.575
Cl 0.361 0.107 0.417
Cl 0.730 0.752 0.199
Cl 0.937 0.216 0.283
Cl 0.444 0.603 0.359
Cl 0.611 0.633 0.029
Cl 0.388 0.378 0.205
Cl 0.795 0.330 0.490
Cl 0.099 0.983 0.097
Cl 0.900 0.806 0.406
Cl 0.794 0.201 0.928
Cl 0.409 0.301 0.787
Cl 0.340 0.825 0.710
Cl 0.853 0.705 0.843
Cl 0.252 0.573 0.553
Cl 0.919 0.334 0.694
Cl 0.233 0.422 0.971
Cl 0.759 0.921 0.605
Cl 0.297 0.905 0.896
Li has 5 Cl at 2.35–2.69 Å; Sn has 3 or 4 Cl at 2.32–2.72 Å; Pd has 3 Cl at 2.30–2.54 Å; Sn–Pd contacts of 2.47–2.49 Å.
Volume 26.45 Å³/atom. Energy +6.7 meV/atom.
By those neighbours, no two Li share an anion; no two Sn share an anion; the Pd polyhedra share corners with one another and form chains. All the bonds between cations and anions together form sheets.

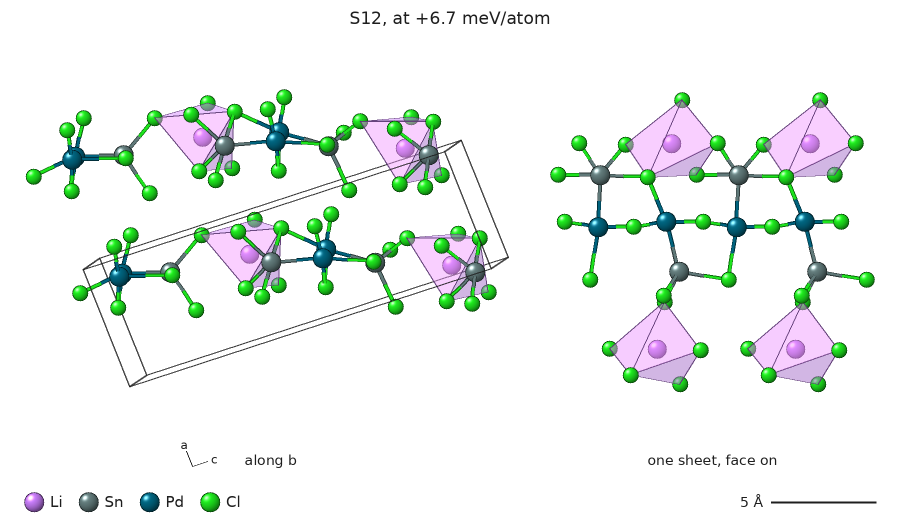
S12, at +6.7 meV/atom, seen along b (left) and as one sheet, face on (right), with its conventional cell outlined. Polyhedra are drawn round Li.

S13, with 28 atoms in the cell that was calculated:
P1; a 6.285, b 6.679, c 18.224, α 89.2, β 88.5, γ 74.2
Li 0.521 0.337 0.373
Li 0.847 0.139 0.898
Sn 0.584 0.820 0.448
Sn 0.129 0.246 0.176
Sn 0.424 0.776 0.945
Sn 0.876 0.323 0.673
Pd 0.329 0.803 0.078
Pd 0.362 0.297 0.070
Pd 0.684 0.777 0.579
Pd 0.650 0.282 0.569
Cl 0.808 0.471 0.413
Cl 0.749 0.385 0.189
Cl 0.174 0.889 0.208
Cl 0.724 0.974 0.347
Cl 0.598 0.974 0.095
Cl 0.226 0.385 0.284
Cl 0.377 0.218 0.483
Cl 0.094 0.605 0.052
Cl 0.266 0.761 0.401
Cl 0.772 0.803 0.903
Cl 0.712 0.211 0.778
Cl 0.850 0.675 0.705
Cl 0.218 0.133 0.913
Cl 0.919 0.976 0.547
Cl 0.246 0.160 0.689
Cl 0.639 0.374 0.984
Cl 0.415 0.602 0.600
Cl 0.298 0.636 0.846
Li has 4 Cl at 2.34–2.46 Å; Sn has 3 or 4 Cl at 2.30–2.76 Å; Pd has 3 Cl at 2.30–2.54 Å; Sn–Pd contacts of 2.48–2.49 Å.
Volume 26.28 Å³/atom. Energy +7.7 meV/atom.
By those neighbours, no two Li share an anion; no two Sn share an anion; the Pd polyhedra share corners with one another and form chains. All the bonds between cations and anions together form a three-dimensional network.

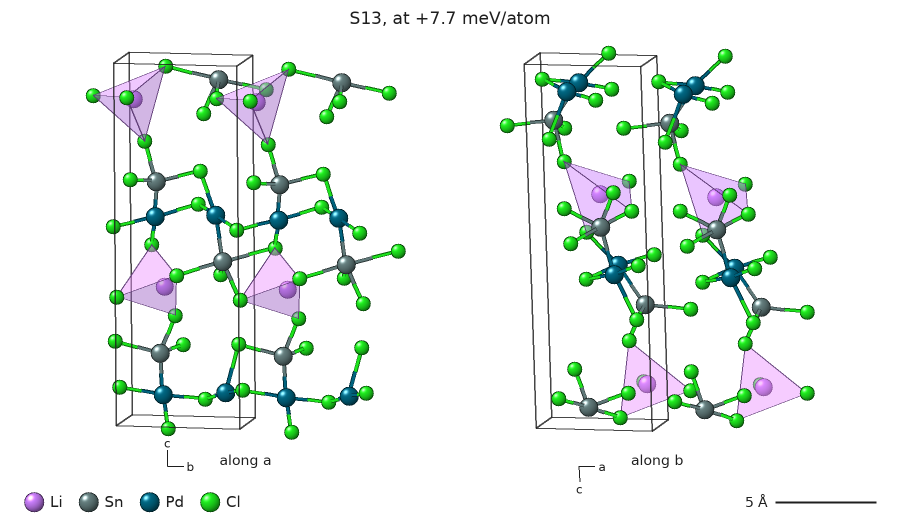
S13, at +7.7 meV/atom, seen along a (left) and along b (right), with its conventional cell outlined. Polyhedra are drawn round Li.

S14, with 28 atoms in the cell that was calculated:
P1; a 6.341, b 6.512, c 18.506, α 92.4, β 91.5, γ 104.6
Li 0.406 0.273 0.640
Li 0.716 0.190 0.114
Sn 0.470 0.797 0.561
Sn 0.928 0.247 0.816
Sn 0.185 0.914 0.059
Sn 0.730 0.255 0.334
Pd 0.036 0.872 0.932
Pd 0.010 0.376 0.944
Pd 0.549 0.816 0.430
Pd 0.517 0.316 0.440
Cl 0.703 0.152 0.592
Cl 0.112 0.410 0.719
Cl 0.951 0.888 0.799
Cl 0.624 0.651 0.656
Cl 0.277 0.667 0.912
Cl 0.561 0.214 0.783
Cl 0.259 0.394 0.529
Cl 0.779 0.052 0.966
Cl 0.170 0.886 0.614
Cl 0.414 0.269 0.043
Cl 0.594 0.348 0.224
Cl 0.698 0.886 0.306
Cl 0.478 0.815 0.114
Cl 0.791 0.623 0.464
Cl 0.099 0.406 0.324
Cl 0.978 0.505 0.069
Cl 0.278 0.991 0.409
Cl 0.008 0.014 0.159
Li has 6 Cl at 2.40–2.91 Å; Sn has 3 or 4 Cl at 2.31–2.67 Å; Pd has 3 Cl at 2.30–2.52 Å; Sn–Pd contacts of 2.48–2.49 Å.
Volume 26.37 Å³/atom. Energy +7.8 meV/atom.
By those neighbours, no two Li share an anion; no two Sn share an anion; the Pd polyhedra share corners with one another and form chains. All the bonds between cations and anions together form a three-dimensional network.

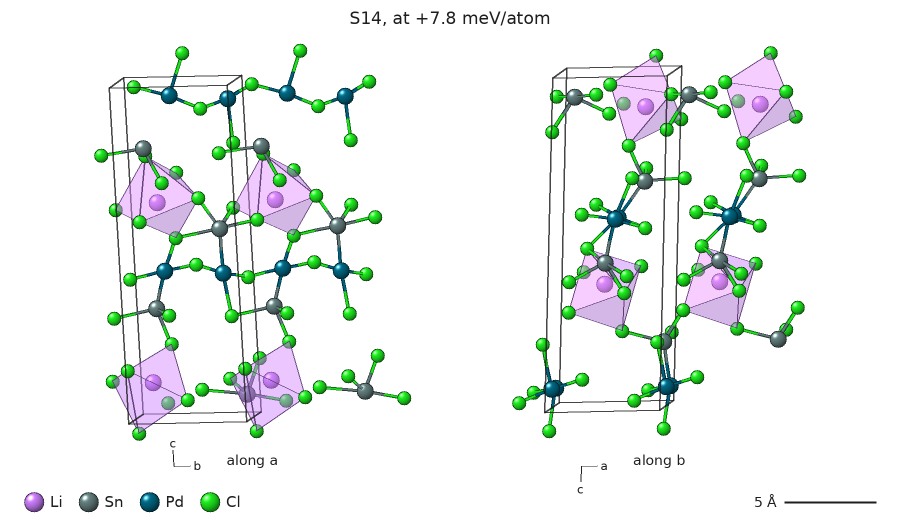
S14, at +7.8 meV/atom, seen along a (left) and along b (right), with its conventional cell outlined. Polyhedra are drawn round Li.

S15, with 56 atoms in the cell that was calculated:
P1; a 7.693, b 9.818, c 20.643, α 102.0, β 92.0, γ 105.2
Li 0.642 0.246 0.670
Li 0.159 0.250 0.424
Li 0.664 0.245 0.173
Li 0.159 0.247 0.926
Sn 0.919 0.106 0.549
Sn 0.655 0.658 0.709
Sn 0.431 0.103 0.300
Sn 0.165 0.653 0.456
Sn 0.934 0.097 0.050
Sn 0.672 0.650 0.206
Sn 0.432 0.099 0.799
Sn 0.202 0.655 0.954
Pd 0.901 0.846 0.538
Pd 0.630 0.859 0.658
Pd 0.411 0.843 0.289
Pd 0.142 0.861 0.408
Pd 0.929 0.839 0.043
Pd 0.651 0.858 0.159
Pd 0.190 0.871 0.760
Pd 0.160 0.858 0.908
Cl 0.232 0.183 0.524
Cl 0.585 0.445 0.624
Cl 0.946 0.597 0.532
Cl 0.964 0.294 0.645
Cl 0.939 0.917 0.652
Cl 0.944 0.638 0.746
Cl 0.578 0.025 0.589
Cl 0.325 0.771 0.669
Cl 0.818 0.203 0.466
Cl 0.743 0.174 0.272
Cl 0.080 0.435 0.374
Cl 0.453 0.593 0.283
Cl 0.479 0.300 0.391
Cl 0.451 0.910 0.403
Cl 0.422 0.623 0.506
Cl 0.094 0.031 0.341
Cl 0.839 0.799 0.424
Cl 0.332 0.196 0.214
Cl 0.246 0.169 0.021
Cl 0.591 0.433 0.124
Cl 0.001 0.601 0.038
Cl 0.985 0.295 0.142
Cl 0.960 0.909 0.157
Cl 0.928 0.621 0.258
Cl 0.600 0.025 0.090
Cl 0.348 0.796 0.175
Cl 0.837 0.193 0.966
Cl 0.735 0.136 0.775
Cl 0.090 0.433 0.875
Cl 0.494 0.592 0.795
Cl 0.470 0.292 0.890
Cl 0.462 0.933 0.893
Cl 0.461 0.621 0.001
Cl 0.060 0.008 0.841
Cl 0.862 0.780 0.929
Cl 0.357 0.221 0.717
Li has 5 Cl at 2.36–2.77 Å; Sn has 3 or 4 Cl at 2.30–2.75 Å (uncounted ones from 2.83); Pd has 3 Cl at 2.30–2.53 Å; Sn–Pd contacts of 2.47–2.49 Å.
Volume 26.16 Å³/atom. Energy +8.0 meV/atom.
By those neighbours, no two Li share an anion; no two Sn share an anion; the Pd polyhedra share corners with one another and form chains. All the bonds between cations and anions together form a three-dimensional network.

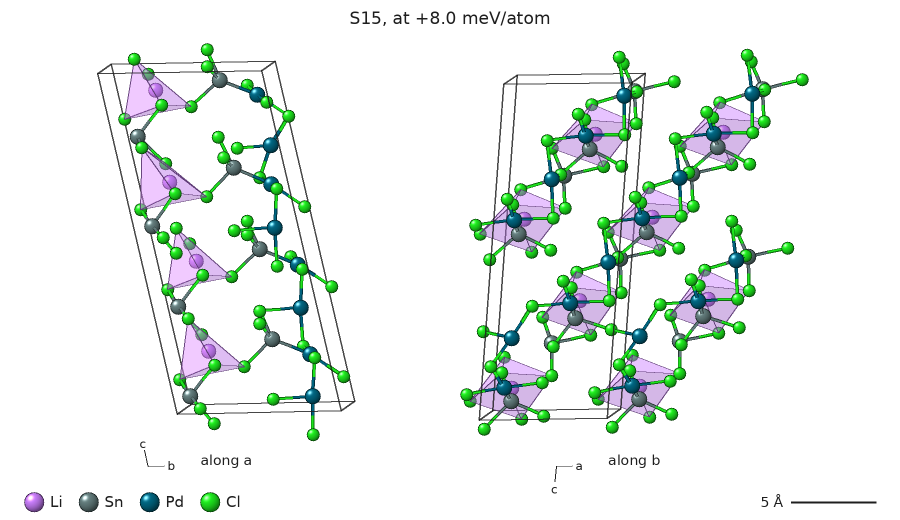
S15, at +8.0 meV/atom, seen along a (left) and along b (right), with its conventional cell outlined. Polyhedra are drawn round Li.

S16, with 28 atoms in the cell that was calculated:
P1; a 6.222, b 6.504, c 18.743, α 87.6, β 89.9, γ 74.8
Li 0.606 0.327 0.374
Li 0.138 0.251 0.880
Sn 0.513 0.848 0.448
Sn 0.755 0.238 0.177
Sn 0.043 0.780 0.953
Sn 0.243 0.431 0.678
Pd 0.945 0.800 0.081
Pd 0.982 0.296 0.073
Pd 0.409 0.847 0.577
Pd 0.446 0.360 0.565
Cl 0.293 0.211 0.416
Cl 0.890 0.337 0.283
Cl 0.783 0.870 0.205
Cl 0.380 0.707 0.349
Cl 0.705 0.604 0.048
Cl 0.378 0.393 0.191
Cl 0.733 0.440 0.480
Cl 0.222 0.968 0.104
Cl 0.832 0.925 0.401
Cl 0.819 0.136 0.916
Cl 0.404 0.246 0.783
Cl 0.270 0.783 0.703
Cl 0.910 0.629 0.856
Cl 0.171 0.665 0.532
Cl 0.869 0.446 0.690
Cl 0.258 0.372 0.988
Cl 0.666 0.033 0.607
Cl 0.365 0.851 0.906
Li has 5 Cl at 2.35–2.65 Å; Sn has 3 or 4 Cl at 2.31–2.69 Å; Pd has 3 Cl at 2.30–2.57 Å; Sn–Pd contacts of 2.46–2.49 Å.
Volume 26.12 Å³/atom. Energy +8.1 meV/atom.
By those neighbours, no two Li share an anion; no two Sn share an anion; the Pd polyhedra share corners with one another and form chains. All the bonds between cations and anions together form sheets.

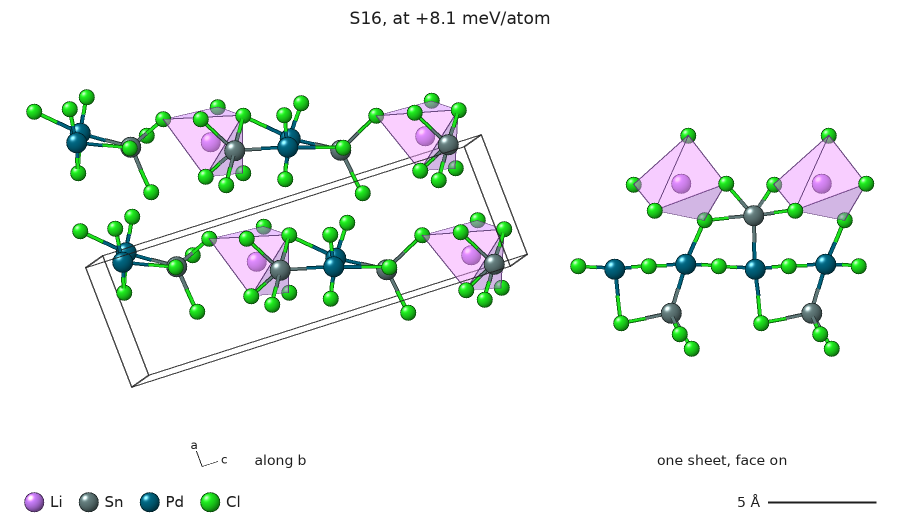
S16, at +8.1 meV/atom, seen along b (left) and as one sheet, face on (right), with its conventional cell outlined. Polyhedra are drawn round Li.

S17, with 56 atoms in the cell that was calculated:
P1; a 6.524, b 6.655, c 37.971, α 89.8, β 86.5, γ 67.7
Li 0.011 0.271 0.064
Li 0.114 0.234 0.317
Li 0.207 0.206 0.568
Li 0.944 0.325 0.816
Sn 0.979 0.796 0.024
Sn 0.939 0.211 0.159
Sn 0.079 0.760 0.277
Sn 0.034 0.188 0.411
Sn 0.179 0.739 0.529
Sn 0.200 0.321 0.660
Sn 0.001 0.783 0.777
Sn 0.881 0.228 0.907
Pd 0.950 0.822 0.216
Pd 0.938 0.330 0.221
Pd 0.044 0.803 0.469
Pd 0.033 0.311 0.473
Pd 0.175 0.707 0.716
Pd 0.180 0.201 0.721
Pd 0.860 0.853 0.963
Pd 0.849 0.361 0.969
Cl 0.223 0.998 0.020
Cl 0.695 0.465 0.123
Cl 0.829 0.907 0.154
Cl 0.233 0.513 0.055
Cl 0.196 0.474 0.202
Cl 0.246 0.091 0.118
Cl 0.753 0.534 0.027
Cl 0.698 0.159 0.235
Cl 0.748 0.026 0.069
Cl 0.324 0.961 0.272
Cl 0.794 0.440 0.374
Cl 0.917 0.889 0.408
Cl 0.334 0.477 0.307
Cl 0.290 0.456 0.454
Cl 0.343 0.060 0.371
Cl 0.856 0.494 0.280
Cl 0.795 0.140 0.488
Cl 0.851 0.988 0.322
Cl 0.425 0.939 0.524
Cl 0.903 0.448 0.624
Cl 0.332 0.608 0.653
Cl 0.438 0.449 0.558
Cl 0.411 0.375 0.734
Cl 0.449 0.056 0.620
Cl 0.953 0.475 0.532
Cl 0.936 0.052 0.703
Cl 0.969 0.958 0.577
Cl 0.227 0.044 0.779
Cl 0.660 0.484 0.868
Cl 0.759 0.935 0.900
Cl 0.175 0.575 0.824
Cl 0.110 0.505 0.951
Cl 0.207 0.098 0.871
Cl 0.760 0.580 0.772
Cl 0.606 0.191 0.981
Cl 0.718 0.081 0.805
Li has 6 Cl at 2.41–2.89 Å; Sn has 3 or 4 Cl at 2.32–2.69 Å; Pd has 3 Cl at 2.29–2.52 Å; Sn–Pd contacts of 2.48–2.49 Å.
Volume 27.18 Å³/atom. Energy +8.3 meV/atom.
By those neighbours, no two Li share an anion; no two Sn share an anion; the Pd polyhedra share corners with one another and form chains. All the bonds between cations and anions together form sheets.

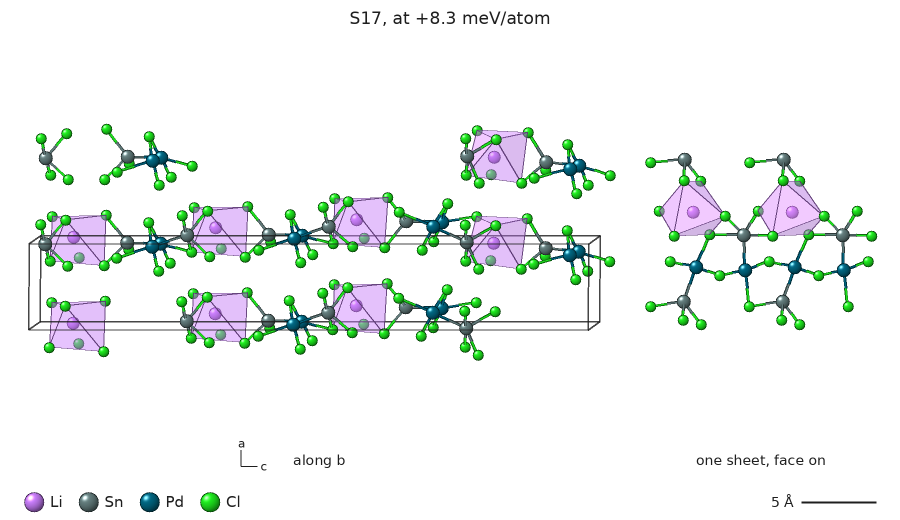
S17, at +8.3 meV/atom, seen along b (left) and as one sheet, face on (right), with its conventional cell outlined. Polyhedra are drawn round Li.

S18, with 56 atoms in the cell that was calculated:
P1; a 9.772, b 12.673, c 13.094, α 72.9, β 79.5, γ 71.6
Li 0.750 0.106 0.151
Li 0.761 0.100 0.639
Li 0.737 0.602 0.160
Li 0.750 0.600 0.657
Sn 0.906 0.012 0.400
Sn 0.343 0.271 0.127
Sn 0.901 0.013 0.909
Sn 0.341 0.753 0.637
Sn 0.891 0.516 0.415
Sn 0.346 0.762 0.111
Sn 0.886 0.521 0.919
Sn 0.345 0.275 0.627
Pd 0.163 0.894 0.407
Pd 0.144 0.927 0.148
Pd 0.127 0.061 0.825
Pd 0.140 0.925 0.659
Pd 0.152 0.407 0.416
Pd 0.133 0.430 0.165
Pd 0.148 0.415 0.918
Pd 0.134 0.434 0.665
Cl 0.793 0.703 0.949
Cl 0.709 0.991 0.335
Cl 0.402 0.265 0.445
Cl 0.976 0.106 0.194
Cl 0.088 0.302 0.325
Cl 0.374 0.075 0.196
Cl 0.813 0.428 0.103
Cl 0.222 0.012 0.488
Cl 0.807 0.194 0.436
Cl 0.828 0.924 0.586
Cl 0.560 0.776 0.665
Cl 0.416 0.742 0.938
Cl 0.707 0.005 0.831
Cl 0.064 0.825 0.825
Cl 0.366 0.078 0.714
Cl 0.995 0.118 0.676
Cl 0.191 0.540 0.998
Cl 0.557 0.283 0.174
Cl 0.771 0.188 0.961
Cl 0.692 0.494 0.355
Cl 0.398 0.742 0.453
Cl 0.960 0.605 0.209
Cl 0.091 0.802 0.308
Cl 0.366 0.573 0.210
Cl 0.870 0.895 0.081
Cl 0.196 0.534 0.494
Cl 0.801 0.698 0.449
Cl 0.824 0.424 0.602
Cl 0.571 0.280 0.660
Cl 0.401 0.283 0.939
Cl 0.699 0.494 0.850
Cl 0.081 0.312 0.827
Cl 0.372 0.561 0.723
Cl 0.967 0.609 0.705
Cl 0.227 0.030 0.984
Cl 0.556 0.782 0.163
Li has 4 or 5 Cl at 2.36–2.71 Å; Sn has 3 or 4 Cl at 2.31–2.77 Å (uncounted ones from 2.82); Pd has 3 Cl at 2.30–2.55 Å; Sn–Pd contacts of 2.47–2.49 Å.
Volume 26.13 Å³/atom. Energy +8.3 meV/atom.
By those neighbours, no two Li share an anion; no two Sn share an anion; the Pd polyhedra share corners with one another and form chains. All the bonds between cations and anions together form a three-dimensional network.

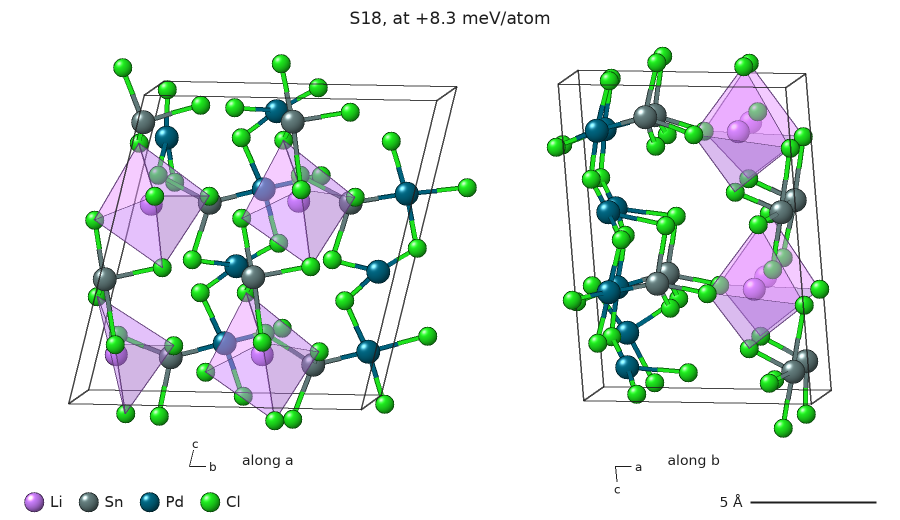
S18, at +8.3 meV/atom, seen along a (left) and along b (right), with its conventional cell outlined. Polyhedra are drawn round Li.

S19, with 28 atoms in the cell that was calculated:
P1; a 6.359, b 6.576, c 18.473, α 86.9, β 89.0, γ 75.4
Li 0.762 0.191 0.399
Li 0.462 0.191 0.898
Sn 0.047 0.811 0.945
Sn 0.771 0.252 0.176
Sn 0.291 0.924 0.451
Sn 0.336 0.234 0.684
Pd 0.427 0.873 0.577
Pd 0.996 0.317 0.070
Pd 0.963 0.820 0.077
Pd 0.426 0.381 0.564
Cl 0.060 0.275 0.464
Cl 0.893 0.345 0.286
Cl 0.528 0.875 0.709
Cl 0.913 0.672 0.850
Cl 0.172 0.680 0.596
Cl 0.402 0.396 0.187
Cl 0.519 0.522 0.446
Cl 0.675 0.064 0.543
Cl 0.381 0.858 0.898
Cl 0.835 0.171 0.917
Cl 0.441 0.390 0.784
Cl 0.809 0.884 0.203
Cl 0.011 0.817 0.396
Cl 0.727 0.623 0.048
Cl 0.983 0.228 0.712
Cl 0.266 0.406 0.985
Cl 0.230 0.993 0.097
Cl 0.484 0.022 0.351
Li has 4 or 6 Cl at 2.33–2.83 Å; Sn has 3 or 4 Cl at 2.30–2.74 Å; Pd has 3 Cl at 2.30–2.52 Å; Sn–Pd contacts of 2.48–2.49 Å.
Volume 26.66 Å³/atom. Energy +8.5 meV/atom.
By those neighbours, no two Li share an anion; no two Sn share an anion; the Pd polyhedra share corners with one another and form chains. All the bonds between cations and anions together form a three-dimensional network.

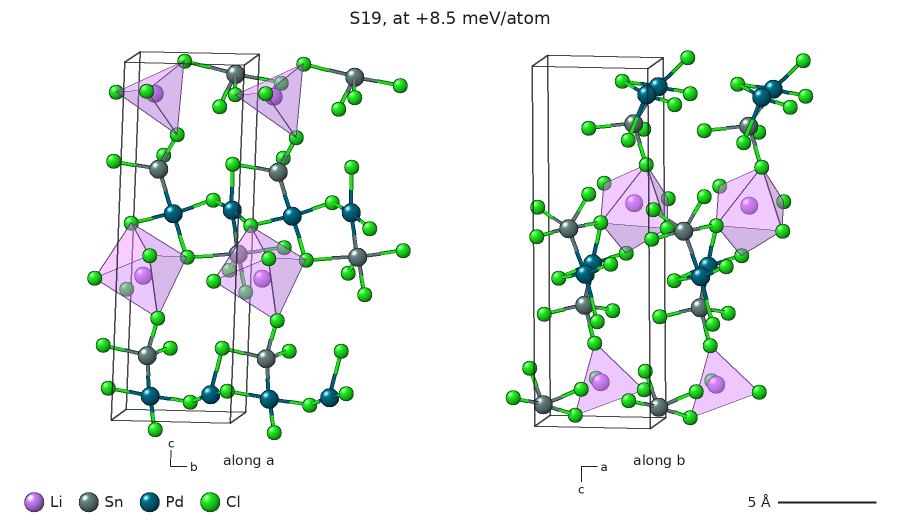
S19, at +8.5 meV/atom, seen along a (left) and along b (right), with its conventional cell outlined. Polyhedra are drawn round Li.

S20, with 14 atoms in the cell that was calculated:
P1; a 6.583, b 6.870, c 9.303, α 75.5, β 79.7, γ 67.6
Li 0.651 0.854 0.273
Sn 0.173 0.948 0.110
Sn 0.574 0.208 0.624
Pd 0.157 0.173 0.854
Pd 0.657 0.170 0.881
Cl 0.737 0.163 0.131
Cl 0.706 0.423 0.426
Cl 0.191 0.361 0.586
Cl 0.230 0.048 0.318
Cl 0.298 0.388 0.930
Cl 0.683 0.883 0.542
Cl 0.564 0.733 0.072
Cl 0.005 0.946 0.807
Cl 0.069 0.650 0.221
Li has 6 Cl at 2.41–2.86 Å; Sn has 3 or 4 Cl at 2.32–2.68 Å; Pd has 3 Cl at 2.30–2.52 Å; Sn–Pd contacts of 2.48–2.49 Å.
Volume 26.77 Å³/atom. Energy +8.5 meV/atom.
By those neighbours, no two Li share an anion; no two Sn share an anion; the Pd polyhedra share corners with one another and form chains. All the bonds between cations and anions together form a three-dimensional network.

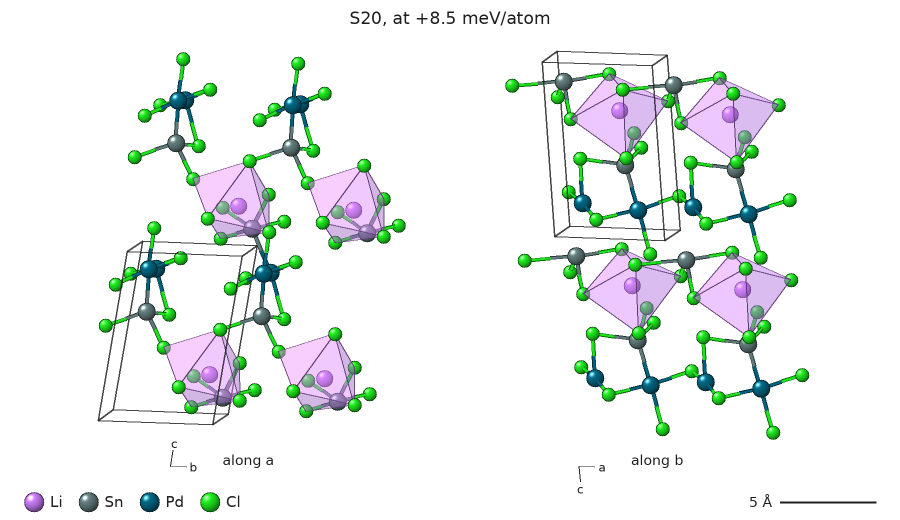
S20, at +8.5 meV/atom, seen along a (left) and along b (right), with its conventional cell outlined. Polyhedra are drawn round Li.

S21, with 42 atoms in the cell that was calculated:
P1; a 6.290, b 6.564, c 28.364, α 91.9, β 95.1, γ 104.7
Li 0.201 0.372 0.747
Li 0.640 0.294 0.423
Li 0.904 0.206 0.084
Sn 0.213 0.888 0.698
Sn 0.205 0.182 0.888
Sn 0.676 0.783 0.369
Sn 0.170 0.260 0.537
Sn 0.976 0.731 0.036
Sn 0.881 0.384 0.216
Pd 0.043 0.748 0.951
Pd 0.008 0.244 0.957
Pd 0.260 0.902 0.612
Pd 0.278 0.413 0.619
Pd 0.791 0.787 0.287
Pd 0.810 0.285 0.298
Cl 0.459 0.109 0.756
Cl 0.013 0.255 0.818
Cl 0.185 0.819 0.870
Cl 0.986 0.646 0.743
Cl 0.285 0.551 0.973
Cl 0.566 0.352 0.878
Cl 0.439 0.595 0.697
Cl 0.766 0.920 0.935
Cl 0.958 0.114 0.694
Cl 0.905 0.177 0.380
Cl 0.347 0.442 0.476
Cl 0.254 0.928 0.524
Cl 0.869 0.686 0.435
Cl 0.532 0.216 0.625
Cl 0.798 0.177 0.507
Cl 0.452 0.415 0.356
Cl 0.999 0.584 0.607
Cl 0.404 0.910 0.403
Cl 0.207 0.084 0.060
Cl 0.666 0.210 0.148
Cl 0.882 0.740 0.202
Cl 0.138 0.582 0.099
Cl 0.050 0.613 0.315
Cl 0.231 0.359 0.201
Cl 0.755 0.326 0.012
Cl 0.541 0.983 0.270
Cl 0.670 0.805 0.066
Li has 5 or 6 Cl at 2.37–2.81 Å; Sn has 3 or 4 Cl at 2.31–2.70 Å; Pd has 3 Cl at 2.30–2.55 Å; Sn–Pd contacts of 2.47–2.49 Å.
Volume 26.82 Å³/atom. Energy +8.5 meV/atom.

S22, with 28 atoms in the cell that was calculated:
P1; a 6.581, b 9.298, c 12.678, α 100.2, β 91.8, γ 100.8
Li 0.126 0.722 0.442
Li 0.552 0.716 0.940
Sn 0.689 0.881 0.481
Sn 0.641 0.364 0.115
Sn 0.115 0.877 0.986
Sn 0.199 0.366 0.614
Pd 0.198 0.133 0.094
Pd 0.696 0.104 0.094
Pd 0.770 0.135 0.594
Pd 0.268 0.110 0.594
Cl 0.771 0.854 0.094
Cl 0.865 0.551 0.230
Cl 0.319 0.401 0.184
Cl 0.214 0.669 0.038
Cl 0.427 0.055 0.203
Cl 0.166 0.453 0.452
Cl 0.987 0.916 0.372
Cl 0.522 0.186 0.482
Cl 0.451 0.768 0.335
Cl 0.346 0.861 0.593
Cl 0.423 0.562 0.722
Cl 0.881 0.400 0.691
Cl 0.786 0.675 0.537
Cl 0.001 0.056 0.702
Cl 0.621 0.454 0.954
Cl 0.414 0.915 0.878
Cl 0.947 0.178 0.980
Cl 0.883 0.767 0.837
Li has 5 Cl at 2.38–2.59 Å; Sn has 3 or 4 Cl at 2.31–2.69 Å; Pd has 3 Cl at 2.30–2.52 Å; Sn–Pd contacts of 2.48–2.49 Å.
Volume 26.73 Å³/atom. Energy +8.5 meV/atom.

S23, with 14 atoms in the cell that was calculated:
P1; a 6.582, b 6.955, c 9.301, α 94.0, β 101.3, γ 114.8
Li 0.484 0.140 0.299
Sn 0.892 0.066 0.142
Sn 0.258 0.801 0.656
Pd 0.719 0.848 0.888
Pd 0.219 0.845 0.915
Cl 0.141 0.840 0.163
Cl 0.937 0.567 0.472
Cl 0.525 0.662 0.623
Cl 0.748 0.951 0.348
Cl 0.401 0.629 0.967
Cl 0.412 0.121 0.559
Cl 0.684 0.285 0.108
Cl 0.061 0.073 0.838
Cl 0.251 0.358 0.251
Li has 5 Cl at 2.37–2.58 Å; Sn has 3 or 4 Cl at 2.31–2.70 Å; Pd has 3 Cl at 2.30–2.51 Å; Sn–Pd contacts of 2.48–2.49 Å.
Volume 26.68 Å³/atom. Energy +8.6 meV/atom.

S24, with 28 atoms in the cell that was calculated:
P1; a 6.499, b 6.506, c 18.401, α 88.2, β 87.7, γ 74.6
Li 0.650 0.291 0.361
Li 0.293 0.120 0.890
Sn 0.566 0.791 0.440
Sn 0.877 0.178 0.182
Sn 0.812 0.857 0.944
Sn 0.279 0.411 0.678
Pd 0.945 0.808 0.070
Pd 0.948 0.312 0.058
Pd 0.406 0.805 0.565
Pd 0.382 0.304 0.551
Cl 0.354 0.194 0.424
Cl 0.985 0.324 0.283
Cl 0.046 0.807 0.201
Cl 0.422 0.687 0.336
Cl 0.692 0.619 0.091
Cl 0.529 0.195 0.224
Cl 0.784 0.425 0.463
Cl 0.195 0.990 0.035
Cl 0.855 0.905 0.389
Cl 0.576 0.210 0.960
Cl 0.471 0.230 0.777
Cl 0.931 0.437 0.718
Cl 0.546 0.746 0.888
Cl 0.158 0.635 0.528
Cl 0.309 0.764 0.697
Cl 0.035 0.442 0.938
Cl 0.641 0.003 0.588
Cl 0.015 0.946 0.846
Li has 6 Cl at 2.39–2.88 Å; Sn has 3 or 4 Cl at 2.31–2.71 Å; Pd has 3 Cl at 2.30–2.52 Å; Sn–Pd contacts of 2.48–2.49 Å.
Volume 26.76 Å³/atom. Energy +8.6 meV/atom.

S25, with 14 atoms in the cell that was calculated:
P1; a 6.557, b 7.096, c 9.301, α 75.5, β 78.8, γ 63.6
Li 0.649 0.881 0.282
Sn 0.169 0.966 0.122
Sn 0.555 0.231 0.634
Pd 0.139 0.188 0.866
Pd 0.637 0.189 0.893
Cl 0.712 0.186 0.143
Cl 0.666 0.456 0.442
Cl 0.159 0.377 0.600
Cl 0.212 0.072 0.329
Cl 0.257 0.405 0.945
Cl 0.693 0.910 0.545
Cl 0.580 0.750 0.083
Cl 0.006 0.962 0.818
Cl 0.084 0.671 0.234
Li has 5 Cl at 2.39–2.59 Å; Sn has 3 or 4 Cl at 2.32–2.69 Å; Pd has 3 Cl at 2.30–2.51 Å; Sn–Pd contacts of 2.48–2.49 Å.
Volume 26.67 Å³/atom. Energy +8.7 meV/atom.

S26, with 28 atoms in the cell that was calculated:
P1; a 6.651, b 9.673, c 11.662, α 87.4, β 88.8, γ 89.9
Li 0.729 0.263 0.995
Li 0.093 0.263 0.507
Sn 0.232 0.114 0.994
Sn 0.806 0.641 0.967
Sn 0.589 0.104 0.497
Sn 0.201 0.628 0.484
Pd 0.585 0.852 0.462
Pd 0.081 0.871 0.456
Pd 0.211 0.857 0.004
Pd 0.705 0.877 0.017
Cl 0.943 0.143 0.870
Cl 0.202 0.481 0.648
Cl 0.548 0.599 0.430
Cl 0.427 0.266 0.876
Cl 0.473 0.876 0.872
Cl 0.738 0.538 0.797
Cl 0.288 0.100 0.622
Cl 0.344 0.898 0.325
Cl 0.764 0.249 0.616
Cl 0.456 0.262 0.364
Cl 0.675 0.473 0.100
Cl 0.159 0.599 0.983
Cl 0.945 0.094 0.386
Cl 0.835 0.829 0.596
Cl 0.038 0.475 0.365
Cl 0.578 0.083 0.109
Cl 0.961 0.861 0.146
Cl 0.099 0.256 0.131
Li has 4 or 5 Cl at 2.35–2.84 Å (uncounted ones from 2.90); Sn has 3 or 4 Cl at 2.31–2.69 Å; Pd has 3 Cl at 2.30–2.54 Å; Sn–Pd contacts of 2.47–2.49 Å.
Volume 26.76 Å³/atom. Energy +8.9 meV/atom.

S27, with 14 atoms in the cell that was calculated:
P1; a 6.234, b 6.709, c 9.669, α 82.8, β 71.9, γ 75.0
Li 0.510 0.173 0.802
Sn 0.058 0.796 0.899
Sn 0.566 0.240 0.357
Pd 0.849 0.808 0.164
Pd 0.891 0.305 0.146
Cl 0.876 0.152 0.840
Cl 0.602 0.352 0.569
Cl 0.578 0.882 0.419
Cl 0.017 0.662 0.703
Cl 0.638 0.611 0.109
Cl 0.178 0.381 0.383
Cl 0.243 0.395 0.977
Cl 0.104 0.982 0.196
Cl 0.441 0.839 0.809
Li has 4 Cl at 2.33–2.39 Å; Sn has 3 or 4 Cl at 2.30–2.75 Å; Pd has 3 Cl at 2.30–2.54 Å; Sn–Pd contacts of 2.48–2.49 Å.
Volume 26.49 Å³/atom. Energy +9.0 meV/atom.

S28, with 56 atoms in the cell that was calculated:
P1; a 6.513, b 12.942, c 19.280, α 106.1, β 93.6, γ 103.8
Li 0.963 0.326 0.361
Li 0.776 0.504 0.896
Li 0.472 0.824 0.362
Li 0.282 0.007 0.890
Sn 0.182 0.614 0.441
Sn 0.046 0.180 0.182
Sn 0.696 0.901 0.945
Sn 0.012 0.548 0.673
Sn 0.680 0.113 0.440
Sn 0.546 0.679 0.182
Sn 0.195 0.400 0.942
Sn 0.324 0.046 0.678
Pd 0.369 0.439 0.069
Pd 0.118 0.185 0.058
Pd 0.089 0.687 0.565
Pd 0.837 0.425 0.550
Pd 0.869 0.939 0.071
Pd 0.618 0.685 0.058
Pd 0.600 0.184 0.566
Pd 0.312 0.928 0.552
Cl 0.654 0.306 0.427
Cl 0.282 0.303 0.283
Cl 0.538 0.503 0.200
Cl 0.931 0.512 0.337
Cl 0.034 0.355 0.090
Cl 0.731 0.211 0.225
Cl 0.233 0.442 0.461
Cl 0.693 0.513 0.035
Cl 0.501 0.647 0.390
Cl 0.144 0.584 0.955
Cl 0.831 0.510 0.768
Cl 0.363 0.566 0.712
Cl 0.344 0.819 0.889
Cl 0.747 0.575 0.526
Cl 0.010 0.740 0.695
Cl 0.705 0.691 0.938
Cl 0.951 0.289 0.587
Cl 0.892 0.898 0.847
Cl 0.163 0.807 0.425
Cl 0.782 0.802 0.283
Cl 0.037 0.005 0.202
Cl 0.430 0.010 0.337
Cl 0.532 0.854 0.091
Cl 0.231 0.708 0.225
Cl 0.731 0.942 0.463
Cl 0.192 0.014 0.037
Cl 0.997 0.148 0.389
Cl 0.645 0.086 0.963
Cl 0.472 0.008 0.779
Cl 0.005 0.075 0.714
Cl 0.842 0.316 0.887
Cl 0.247 0.082 0.527
Cl 0.540 0.231 0.698
Cl 0.208 0.190 0.938
Cl 0.435 0.798 0.591
Cl 0.390 0.394 0.845
Li has 6 Cl at 2.39–2.91 Å; Sn has 3 or 4 Cl at 2.30–2.71 Å; Pd has 3 Cl at 2.30–2.52 Å; Sn–Pd contacts of 2.47–2.49 Å.
Volume 26.82 Å³/atom. Energy +9.0 meV/atom.

S29, with 28 atoms in the cell that was calculated:
P1; a 6.387, b 6.568, c 18.569, α 91.4, β 92.2, γ 105.7
Li 0.232 0.603 0.629
Li 0.414 0.879 0.110
Sn 0.305 0.122 0.556
Sn 0.918 0.747 0.827
Sn 0.938 0.128 0.060
Sn 0.576 0.594 0.331
Pd 0.041 0.141 0.932
Pd 0.044 0.639 0.944
Pd 0.396 0.149 0.427
Pd 0.360 0.645 0.435
Cl 0.095 0.715 0.520
Cl 0.962 0.555 0.723
Cl 0.098 0.102 0.798
Cl 0.992 0.185 0.601
Cl 0.782 0.326 0.916
Cl 0.552 0.732 0.813
Cl 0.527 0.477 0.593
Cl 0.298 0.966 0.963
Cl 0.447 0.973 0.654
Cl 0.700 0.771 0.051
Cl 0.406 0.666 0.224
Cl 0.558 0.230 0.306
Cl 0.669 0.246 0.115
Cl 0.127 0.319 0.403
Cl 0.939 0.759 0.318
Cl 0.161 0.534 0.060
Cl 0.630 0.954 0.461
Cl 0.150 0.065 0.158
Li has 5 or 6 Cl at 2.36–2.90 Å; Sn has 3 or 4 Cl at 2.31–2.70 Å; Pd has 3 Cl at 2.30–2.54 Å; Sn–Pd contacts of 2.48–2.49 Å.
Volume 26.75 Å³/atom. Energy +9.3 meV/atom.

S30, with 42 atoms in the cell that was calculated:
P1; a 6.221, b 6.517, c 28.449, α 91.5, β 95.4, γ 103.9
Li 0.227 0.376 0.749
Li 0.650 0.299 0.424
Li 0.939 0.204 0.085
Sn 0.234 0.893 0.699
Sn 0.236 0.183 0.889
Sn 0.694 0.816 0.370
Sn 0.176 0.267 0.537
Sn 0.012 0.729 0.037
Sn 0.893 0.392 0.219
Pd 0.079 0.748 0.953
Pd 0.042 0.244 0.958
Pd 0.271 0.906 0.613
Pd 0.290 0.417 0.620
Pd 0.757 0.811 0.285
Pd 0.730 0.328 0.294
Cl 0.485 0.111 0.756
Cl 0.038 0.253 0.819
Cl 0.222 0.818 0.872
Cl 0.012 0.655 0.745
Cl 0.324 0.547 0.975
Cl 0.598 0.355 0.878
Cl 0.461 0.597 0.697
Cl 0.797 0.922 0.937
Cl 0.977 0.124 0.695
Cl 0.934 0.172 0.388
Cl 0.353 0.452 0.477
Cl 0.254 0.931 0.524
Cl 0.867 0.679 0.435
Cl 0.547 0.216 0.625
Cl 0.798 0.189 0.509
Cl 0.475 0.415 0.353
Cl 0.006 0.591 0.609
Cl 0.400 0.913 0.403
Cl 0.245 0.081 0.062
Cl 0.703 0.205 0.150
Cl 0.855 0.741 0.201
Cl 0.173 0.577 0.101
Cl 0.013 0.630 0.315
Cl 0.261 0.402 0.211
Cl 0.789 0.326 0.014
Cl 0.496 0.006 0.267
Cl 0.703 0.807 0.067
Li has 5 or 6 Cl at 2.37–2.83 Å; Sn has 3 or 4 Cl at 2.31–2.69 Å; Pd has 3 Cl at 2.30–2.58 Å; Sn–Pd contacts of 2.46–2.49 Å.
Volume 26.50 Å³/atom. Energy +9.4 meV/atom.

The lowest state's formation energy from the elements is -0.964 eV per atom. It lies at +69.1 meV/atom against the lowest mixture of the competing phases that were tried. At 0 K in this potential, LiSn2Pd2Cl9 is unstable against decomposition into SnPd3, PdCl2, Li2SnCl6 and SnCl4. In this potential, at 100 K LiSn2Pd2Cl9 is unstable, and would split into Li2SnCl6, PdCl2, SnCl4 and SnPd3; at 200 and 300 K it is unstable, and would split into Li2SnCl6, PdCl2, SnCl4 and SnPd5; at 450 K it is unstable, and would split into LiCl, PdCl2, Sn2Pd13 and SnCl4 gas; at 600, 750 and 900 K it is unstable, and would split into LiCl, Pd and SnCl4 gas.
